# Ion migration and ionic conductivity: RbXeF3, polymorph S2

The nominal charges in RbXeF3 are Rb +1, Xe +2 and F -1.

Barriers to a vacancy's hops by the climbing-image nudged elastic band, and its diffusion by molecular dynamics, in a learned interatomic potential that is given the cell's charge. It asks whether any ion moves easily enough to conduct. Only single vacancies are followed. Interstitials, the cost of making a vacancy, its trapping by dopants, grain boundaries and electronic conduction are left out, and the nuclei are classical. Runs with vacancies were made only for F, which needn't be the most mobile ion. One hop of F was checked in DFT.

## The cell

The hops below are between the numbered atoms of the cell as the potential relaxed it.

Relaxed again in the learned potential, the cell has 20 atoms, with a = 3.877, b = 6.858 and c = 15.610 Å, α = 90.0°, β = 90.0° and γ = 90.0°. Its volume is 20.755 Å³ per atom, 0.8% more than in r²SCAN+rVV10. This is the smallest cell with its shortest edges, and all directions below refer to it.

| Atom | Element | x | y | z |
| --- | --- | --- | --- | --- |
| 1 | F | 0.0000 | 0.2087 | 0.4296 |
| 2 | F | 0.5000 | 0.2911 | 0.2877 |
| 3 | F | 0.0000 | 0.2475 | 0.8960 |
| 4 | F | 0.0000 | 0.2089 | 0.7123 |
| 5 | F | 0.0000 | 0.7911 | 0.7123 |
| 6 | F | 0.0000 | 0.7525 | 0.8960 |
| 7 | F | 0.0000 | 0.7913 | 0.4296 |
| 8 | F | 0.5000 | 0.7089 | 0.2877 |
| 9 | F | 0.5000 | 0.2913 | 0.5704 |
| 10 | F | 0.5000 | 0.2525 | 0.1040 |
| 11 | F | 0.5000 | 0.7475 | 0.1040 |
| 12 | F | 0.5000 | 0.7087 | 0.5704 |
| 13 | Rb | 0.5000 | 0.0000 | 0.8335 |
| 14 | Rb | 0.5000 | 0.5000 | 0.9583 |
| 15 | Rb | 0.0000 | 0.0000 | 0.0417 |
| 16 | Rb | 0.0000 | 0.5000 | 0.1665 |
| 17 | Xe | 0.0000 | 0.5000 | 0.4304 |
| 18 | Xe | 0.5000 | 0.0000 | 0.2819 |
| 19 | Xe | 0.0000 | 0.5000 | 0.7181 |
| 20 | Xe | 0.5000 | 0.0000 | 0.5696 |

## Hops of an F vacancy

Taking out one F ion leaves a cell of charge +1, by the nominal charges, and that was given to the potential. The box was 3×2×1 cells, with 120 sites and a width of 11.6 Å. All energies are differences at one charge. In Pmmn the cell's 12 F sites are of 3 kinds, with 37 distinct hops of up to 6.5 Å. The shortest, and any others needed to join the sites, were calculated, 19 in all. A longer hop, or a way through another element's sites, can be easier, so the barriers below are upper bounds in that respect.

For each hop both ends were relaxed, and a band of seven images between them was relaxed with its highest image climbing to the saddle, until no nudged force was over 0.03 eV/Å. Each band follows, with the moving ion's fractional coordinates. Energies are measured from the lowest point of all the bands, which is the vacancy's lowest form and can lie between two sites. A band can settle on a ridge or fail to converge, so those that failed, and those within 0.25 eV of the highest crossing, were tried twice more from other starts. The lowest is kept.

In hop 3 the ends merged: once they were relaxed, no atom differed by 0.5 Å between them. There is then no real hop, since the two sites share one split vacancy, and such a pair counts as joined.

Hop 2 takes the ion from the site of atom 5 in cell [0 −1 0] to that of atom 4. At the highest image its neighbours are Rb at 2.66, Rb at 2.66, F at 2.89, F at 2.89, Xe at 3.04, Xe at 3.04 Å.

| Path (Å) | x | y | z | Energy (eV) |
| --- | --- | --- | --- | --- |
| 0.00 | 0.001 | -0.209 | 0.716 | 0.001 |
| 0.98 | 0.000 | -0.179 | 0.716 | 0.119 |
| 1.96 | 0.000 | -0.133 | 0.723 | 0.541 |
| 2.94 | 0.000 | -0.064 | 0.720 | 0.997 |
| 3.93 | 0.000 | 0.000 | 0.722 | 1.014 |
| 4.93 | 0.000 | 0.065 | 0.720 | 0.997 |
| 5.91 | 0.000 | 0.134 | 0.723 | 0.539 |
| 6.89 | 0.000 | 0.180 | 0.716 | 0.118 |
| 7.87 | 0.000 | 0.210 | 0.716 | 0.000 |

Hop 4 takes the ion from the site of atom 9 in cell [−1 0 0] to that of atom 1. At the highest image its neighbours are Xe at 1.99, F at 2.89, F at 2.94, F at 2.97, F at 2.97, Xe at 3.28 Å.

| Path (Å) | x | y | z | Energy (eV) |
| --- | --- | --- | --- | --- |
| 0.00 | -0.511 | 0.289 | 0.575 | 2.869 |
| 0.61 | -0.470 | 0.290 | 0.564 | 2.807 |
| 1.22 | -0.398 | 0.290 | 0.547 | 2.618 |
| 1.82 | -0.351 | 0.290 | 0.534 | 2.392 |
| 2.41 | -0.304 | 0.273 | 0.515 | 2.376 |
| 2.99 | -0.243 | 0.246 | 0.496 | 2.385 |
| 3.55 | -0.185 | 0.221 | 0.479 | 2.369 |
| 4.11 | -0.142 | 0.207 | 0.466 | 2.347 |
| 4.68 | -0.114 | 0.198 | 0.456 | 2.328 |

Hop 6 takes the ion from the site of atom 6 in cell [0 −1 0] to that of atom 3. At the highest image its neighbours are Rb at 2.54, Rb at 2.55, Rb at 2.55, F at 3.29, F at 3.31, F at 4.04 Å. The tries that converged had saddles at 0.248, 0.248 and 0.247 eV.

| Path (Å) | x | y | z | Energy (eV) |
| --- | --- | --- | --- | --- |
| 0.00 | 0.001 | -0.204 | 0.903 | 0.003 |
| 0.36 | 0.001 | -0.175 | 0.907 | 0.015 |
| 0.70 | 0.001 | -0.133 | 0.908 | 0.079 |
| 1.03 | 0.001 | -0.090 | 0.909 | 0.159 |
| 1.35 | 0.001 | -0.047 | 0.909 | 0.220 |
| 1.66 | 0.001 | -0.005 | 0.909 | 0.247 |
| 2.21 | 0.001 | 0.070 | 0.909 | 0.190 |
| 2.77 | 0.001 | 0.143 | 0.908 | 0.060 |
| 3.33 | 0.000 | 0.204 | 0.903 | 0.004 |

Hop 7 takes the ion from the site of atom 11 in cell [0 −1 0] to that of atom 10. At the highest image its neighbours are Rb at 2.56, Rb at 2.57, Xe at 2.79, F at 3.39, F at 3.41, Rb at 4.11 Å. The tries that converged had saddles at 0.384, 0.384 and 0.384 eV.

| Path (Å) | x | y | z | Energy (eV) |
| --- | --- | --- | --- | --- |
| 0.00 | 0.500 | -0.225 | 0.111 | 0.002 |
| 0.47 | 0.502 | -0.189 | 0.114 | 0.041 |
| 0.95 | 0.503 | -0.131 | 0.116 | 0.166 |
| 1.43 | 0.503 | -0.066 | 0.114 | 0.316 |
| 1.92 | 0.503 | 0.003 | 0.114 | 0.384 |
| 2.37 | 0.504 | 0.065 | 0.114 | 0.318 |
| 2.83 | 0.504 | 0.127 | 0.115 | 0.178 |
| 3.31 | 0.503 | 0.185 | 0.115 | 0.047 |
| 3.79 | 0.499 | 0.224 | 0.111 | 0.002 |

Hop 8 takes the ion from the site of atom 10 in cell [−1 0 1] to that of atom 3. At the highest image its neighbours are Rb at 2.53, Rb at 2.53, Rb at 2.83, Rb at 3.23, Rb at 3.31, F at 3.32 Å. The tries that converged had saddles at 0.361, 0.359 and 0.363 eV.

| Path (Å) | x | y | z | Energy (eV) |
| --- | --- | --- | --- | --- |
| 0.00 | -0.488 | 0.260 | 1.095 | 0.002 |
| 0.72 | -0.431 | 0.261 | 1.070 | 0.073 |
| 1.44 | -0.342 | 0.258 | 1.040 | 0.252 |
| 2.15 | -0.227 | 0.269 | 1.010 | 0.359 |
| 2.62 | -0.157 | 0.273 | 0.989 | 0.326 |
| 3.08 | -0.123 | 0.259 | 0.964 | 0.248 |
| 3.57 | -0.084 | 0.248 | 0.941 | 0.131 |
| 4.07 | -0.041 | 0.240 | 0.921 | 0.030 |
| 4.58 | -0.012 | 0.240 | 0.905 | 0.003 |

Hop 11 takes the ion from the site of atom 3 in cell [−1 0 0] to that of atom 3. At the highest image its neighbours are Rb at 2.51, Rb at 2.55, F at 2.77, Xe at 2.81, F at 3.14, Xe at 3.26 Å. The tries that converged had saddles at 0.387, 0.470 and 0.378 eV.

| Path (Å) | x | y | z | Energy (eV) |
| --- | --- | --- | --- | --- |
| 0.00 | -0.978 | 0.246 | 0.895 | 0.002 |
| 0.65 | -0.895 | 0.260 | 0.884 | 0.065 |
| 1.30 | -0.768 | 0.281 | 0.867 | 0.272 |
| 1.95 | -0.636 | 0.304 | 0.848 | 0.378 |
| 2.61 | -0.512 | 0.324 | 0.832 | 0.356 |
| 3.28 | -0.385 | 0.308 | 0.845 | 0.378 |
| 3.96 | -0.247 | 0.284 | 0.865 | 0.293 |
| 4.65 | -0.113 | 0.261 | 0.884 | 0.075 |
| 5.33 | -0.024 | 0.246 | 0.895 | 0.003 |

Hop 14 takes the ion from the site of atom 5 in cell [0 −1 0] to that of atom 3. At the highest image its neighbours are Rb at 2.45, Rb at 2.45, F at 2.56, F at 2.70, Xe at 2.88, Rb at 3.54 Å.

| Path (Å) | x | y | z | Energy (eV) |
| --- | --- | --- | --- | --- |
| 0.00 | 0.001 | -0.211 | 0.713 | 0.002 |
| 1.34 | -0.001 | -0.146 | 0.732 | 0.327 |
| 2.68 | -0.002 | -0.080 | 0.749 | 1.157 |
| 4.03 | -0.001 | -0.037 | 0.811 | 1.474 |
| 5.08 | -0.001 | 0.051 | 0.862 | 1.095 |
| 6.13 | -0.001 | 0.147 | 0.889 | 0.560 |
| 7.19 | 0.000 | 0.192 | 0.901 | 0.293 |
| 8.23 | 0.000 | 0.200 | 0.904 | 0.122 |
| 9.27 | 0.000 | 0.201 | 0.906 | 0.000 |

Hop 17 takes the ion from the site of atom 7 in cell [0 −1 0] to that of atom 2. At the highest image its neighbours are Xe at 2.00, F at 2.82, F at 2.84, F at 3.01, Rb at 3.02, F at 3.03 Å.

| Path (Å) | x | y | z | Energy (eV) |
| --- | --- | --- | --- | --- |
| 0.00 | 0.004 | -0.208 | 0.430 | 0.000 |
| 1.04 | 0.093 | -0.197 | 0.418 | 0.154 |
| 2.09 | 0.242 | -0.162 | 0.401 | 1.598 |
| 3.13 | 0.351 | -0.080 | 0.379 | 2.836 |
| 4.16 | 0.410 | -0.008 | 0.359 | 2.857 |
| 5.19 | 0.454 | 0.114 | 0.335 | 2.800 |
| 6.21 | 0.475 | 0.223 | 0.304 | 2.533 |
| 7.21 | 0.507 | 0.288 | 0.283 | 2.504 |
| 8.22 | 0.501 | 0.295 | 0.286 | 2.872 |

Hop 18 takes the ion from the site of atom 12 in cell [−1 −1 0] to that of atom 4. At the highest image its neighbours are Xe at 1.99, F at 2.85, F at 2.89, Rb at 2.99, F at 2.99, F at 3.04 Å.

| Path (Å) | x | y | z | Energy (eV) |
| --- | --- | --- | --- | --- |
| 0.00 | -0.504 | -0.291 | 0.574 | 0.000 |
| 1.27 | -0.401 | -0.248 | 0.609 | 0.207 |
| 2.54 | -0.308 | -0.139 | 0.658 | 1.683 |
| 3.81 | -0.295 | -0.014 | 0.655 | 2.398 |
| 5.09 | -0.290 | 0.083 | 0.655 | 2.376 |
| 6.37 | -0.229 | 0.148 | 0.669 | 2.546 |
| 7.65 | -0.104 | 0.229 | 0.701 | 2.574 |
| 8.92 | 0.036 | 0.210 | 0.716 | 2.476 |
| 10.19 | 0.014 | 0.209 | 0.715 | 2.871 |

A hop's forward barrier is its saddle less its start, and its backward one the saddle less its end. The last column is the furthest that any other atom ends from where it began, which is large when the hop rearranges its surroundings.

| Hop | Length (Å) | Start (eV) | Saddle (eV) | End (eV) | Forward (eV) | Back (eV) | Steps | Others move (Å) |
| --- | --- | --- | --- | --- | --- | --- | --- | --- |
| 1 | 2.86 | did not converge |  |  |  |  |  |  |
| 2 | 2.87 | 0.001 | 1.014 | 0.000 | 1.014 | 1.014 | 129 | 2.57 |
| 3 | 2.88 | 0.001 | ends merged | 0.000 |  |  |  | 0.04 |
| 4 | 2.98 | 2.869 | 2.869 | 2.328 | 0.000 | 0.541 | 133 | 1.40 |
| 5 | 3.00 | did not converge |  |  |  |  |  |  |
| 6 | 3.39 | 0.003 | 0.247 | 0.004 | 0.244 | 0.243 | 66 | 0.35 |
| 7 | 3.46 | 0.002 | 0.384 | 0.002 | 0.382 | 0.381 | 46 | 0.51 |
| 8 | 3.78 | 0.002 | 0.359 | 0.003 | 0.357 | 0.356 | 76 | 0.33 |
| 9 | 3.88 | did not converge |  |  |  |  |  |  |
| 10 | 3.88 | did not converge |  |  |  |  |  |  |
| 11 | 3.88 | 0.002 | 0.378 | 0.003 | 0.376 | 0.375 | 91 | 0.37 |
| 12 | 3.99 | did not converge |  |  |  |  |  |  |
| 13 | 3.99 | did not converge |  |  |  |  |  |  |
| 14 | 4.24 | 0.002 | 1.474 | 0.000 | 1.472 | 1.474 | 151 | 2.53 |
| 15 | 4.41 | did not converge |  |  |  |  |  |  |
| 16 | 4.51 | did not converge |  |  |  |  |  |  |
| 17 | 4.52 | 0.000 | 2.872 | 2.872 | 2.871 | 0.000 | 249 | 2.39 |
| 18 | 4.52 | 0.000 | 2.871 | 2.871 | 2.870 | 0.000 | 316 | 2.42 |
| 19 | 4.70 | did not converge |  |  |  |  |  |  |

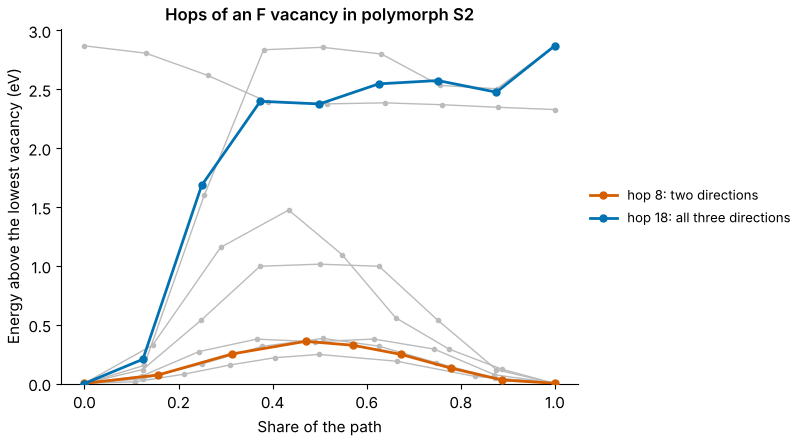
The energy along 9 hops of an F vacancy in polymorph S2, with a point for each image of the band. Those whose ends merged are left out. The coloured ones are those that first open a way across the crystal.

The ends also give a vacancy's energy on each kind of site. Where the lowest and highest differ, the vacancy can relax in more than one way.

| Atoms | Lowest end (eV) | Highest end (eV) |
| --- | --- | --- |
| 2, 4, 5 and 8 | 0.000 | 0.001 |
| 3, 6, 10 and 11 | 0.001 | 0.004 |
| 1, 7, 9 and 12 | 2.328 | 2.872 |

An easy hop may only rattle a vacancy between two sites. So the hops and their copies under the symmetry were added in order of their saddles, until they joined a site to its own image in another cell. That saddle, measured from the lowest vacancy, is the barrier to crossing the crystal.

| Crosses | Barrier (eV) | Set by hop |
| --- | --- | --- |
| within the (0 0 1) planes | 0.359 | 8 |
| in all three directions | 2.871 | 18 |

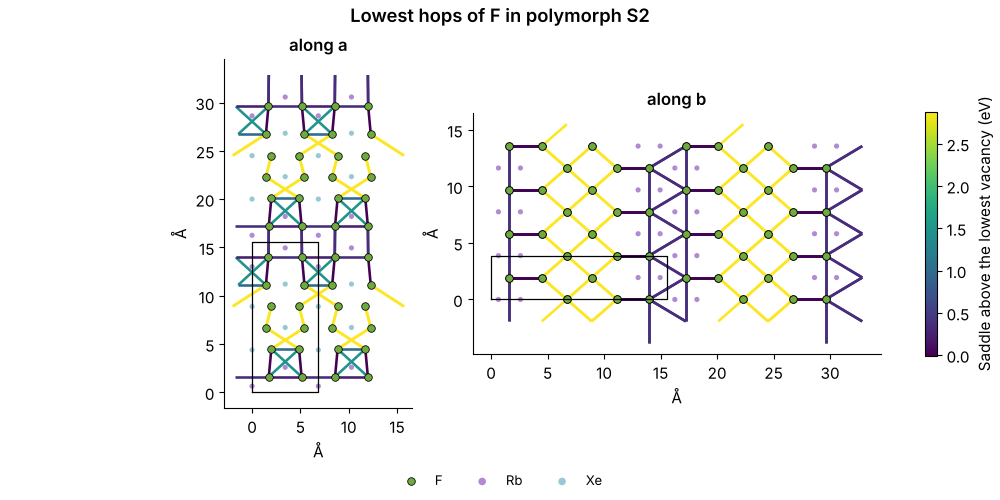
The F sites of polymorph S2 (outlined) and the hops between them whose saddles lie at most 2.87 eV above the lowest vacancy, drawn as straight lines and coloured by that height. They cross the crystal in all three directions. The black outline is the smallest cell (a, b, c = 3.88, 6.86, 15.61 Å; α, β, γ = 90°, 90°, 90°), whose axes needn't be the conventional cell's. Hops that overlap in projection may lie at different depths. Some lines join two sites that share one split vacancy.

A vacancy's strain and charge reach its images, so the limiting hop was found again in 5×3×2 cells (600 sites, 19.4 Å wide). The largest of the changes in a hop's forward barrier, its backward barrier and its saddle's height above the band's lowest point is taken as the error, or 0.01 eV if it's less.

| Hop | The band's energies in the larger box (eV) | Forward and back there (eV) | In the first box (eV) |
| --- | --- | --- | --- |
| 8 | 0.000, 0.057, 0.256, 0.386, 0.372, 0.311, 0.147, 0.027, -0.001 | 0.386, 0.387 | 0.357, 0.356 |

An F vacancy crosses the crystal within the (0 0 1) planes over 0.36 ± 0.03 eV and in all three directions over 2.87 eV. The error is the change in the limiting hop's own barrier in a larger box,
  though a way in more directions may need an earlier row's hop too, and share its error. It leaves out any change in that hop's height above the lowest vacancy, and the potential's own error. Of the 19 bands, 9 did not converge and are left out, so an easier way may exist.

With no vacancies put in, no diffusion of F through the framework was resolved in 40 ps at up to 500 K.

## A check in DFT

Hop 8, which sets a crossing, was found again in 2×2×1 cells (79 atoms, 7.8 Å wide). VASP then gave the energies of its lower end and its saddle in r²SCAN+rVV10, at 600 eV on a 2×1×1 mesh, with the same charge and without relaxing again. The forces that DFT finds there show how far the geometries are from its own.

| Point | Energy (eV) | Gap (eV) | Largest force (eV/Å) | Root mean square (eV/Å) | On the ion (eV/Å) |
| --- | --- | --- | --- | --- | --- |
| Lower end | -879.7451 | 1.86 | 0.408 | 0.233 | 0.039 |
| Saddle | -879.4632 | 1.89 | 0.416 | 0.233 | 0.014 |

In the potential, that box's band has energies of 0.000, 0.030, 0.125, 0.207, 0.252, 0.210, 0.132, 0.035, -0.001 eV, so its barrier is 0.252 − (-0.001) = 0.252 eV. DFT's is -879.4632 − (-879.7451) = 0.282 eV.

For one limiting hop in a box of 79 atoms, r²SCAN+rVV10 gives 0.28 eV at the potential's geometries, where the potential gives 0.25. This is the hop's own barrier, from its lower end, which in the first box was 0.36 eV.

## Hops of an Rb vacancy

Taking out one Rb ion leaves a cell of charge -1, by the nominal charges, and that was given to the potential. The box was 3×2×1 cells, with 120 sites and a width of 11.6 Å. All energies are differences at one charge. In Pmmn the cell's 4 Rb sites are of 2 kinds, with 6 distinct hops of up to 6.5 Å. All were calculated. A longer hop, or a way through another element's sites, can be easier, so the barriers below are upper bounds in that respect.

For each hop both ends were relaxed, and a band of seven images between them was relaxed with its highest image climbing to the saddle, until no nudged force was over 0.03 eV/Å. Each band follows, with the moving ion's fractional coordinates. Energies are measured from the lowest point of all the bands, which is the vacancy's lowest form and can lie between two sites. A band can settle on a ridge or fail to converge, so those that failed, and those within 0.25 eV of the highest crossing, were tried twice more from other starts. The lowest is kept.

Hop 1 takes the ion from the site of atom 16 in cell [0 0 1] to that of atom 14. At the highest image its neighbours are F at 2.65, F at 2.66, F at 2.88, F at 2.89, Rb at 3.18, F at 3.23 Å. The tries that converged had saddles at 0.330, 0.334 and 0.333 eV.

| Path (Å) | x | y | z | Energy (eV) |
| --- | --- | --- | --- | --- |
| 0.00 | 0.019 | 0.500 | 1.157 | 0.223 |
| 0.54 | 0.047 | 0.499 | 1.129 | 0.268 |
| 1.08 | 0.072 | 0.499 | 1.099 | 0.326 |
| 1.60 | 0.103 | 0.499 | 1.069 | 0.330 |
| 2.14 | 0.172 | 0.499 | 1.042 | 0.330 |
| 2.64 | 0.256 | 0.499 | 1.022 | 0.323 |
| 3.14 | 0.346 | 0.499 | 1.003 | 0.216 |
| 3.64 | 0.434 | 0.499 | 0.985 | 0.057 |
| 4.14 | 0.494 | 0.500 | 0.969 | 0.003 |

Hop 2 takes the ion from the site of atom 13 in cell [−1 0 0] to that of atom 13. At the highest image its neighbours are F at 2.47, F at 2.47, F at 2.68, F at 2.68, Rb at 3.54, Xe at 4.10 Å. The tries that converged had saddles at 0.888, 0.883 and 0.886 eV.

| Path (Å) | x | y | z | Energy (eV) |
| --- | --- | --- | --- | --- |
| 0.00 | -0.482 | 0.000 | 0.833 | 0.003 |
| 0.62 | -0.415 | 0.002 | 0.835 | 0.086 |
| 1.24 | -0.298 | 0.003 | 0.834 | 0.369 |
| 1.87 | -0.157 | 0.003 | 0.832 | 0.713 |
| 2.51 | 0.002 | 0.004 | 0.831 | 0.883 |
| 3.14 | 0.158 | 0.003 | 0.831 | 0.704 |
| 3.77 | 0.299 | 0.003 | 0.834 | 0.363 |
| 4.41 | 0.416 | 0.002 | 0.835 | 0.079 |
| 5.06 | 0.483 | 0.000 | 0.833 | 0.000 |

Hop 3 takes the ion from the site of atom 14 in cell [−1 0 0] to that of atom 14. At the highest image its neighbours are F at 2.53, F at 2.53, F at 3.09, F at 3.11, Rb at 3.14, F at 3.18 Å. The tries that converged had saddles at 0.850, 0.850 and 0.850 eV.

| Path (Å) | x | y | z | Energy (eV) |
| --- | --- | --- | --- | --- |
| 0.00 | -0.488 | 0.500 | 0.957 | 0.223 |
| 0.61 | -0.388 | 0.501 | 0.965 | 0.335 |
| 1.22 | -0.258 | 0.501 | 0.977 | 0.614 |
| 1.82 | -0.122 | 0.502 | 0.987 | 0.808 |
| 2.41 | 0.018 | 0.502 | 0.991 | 0.850 |
| 2.99 | 0.154 | 0.502 | 0.985 | 0.779 |
| 3.56 | 0.281 | 0.501 | 0.975 | 0.568 |
| 4.12 | 0.399 | 0.501 | 0.964 | 0.313 |
| 4.67 | 0.488 | 0.500 | 0.957 | 0.224 |

Hop 4 takes the ion from the site of atom 16 in cell [0 −1 0] to that of atom 15. At the highest image its neighbours are F at 2.50, F at 2.50, F at 2.87, F at 3.42, F at 3.43, Rb at 3.48 Å. The tries that converged had saddles at 0.762, 0.761 and 0.763 eV.

| Path (Å) | x | y | z | Energy (eV) |
| --- | --- | --- | --- | --- |
| 0.00 | 0.001 | -0.479 | 0.160 | 0.225 |
| 0.74 | -0.001 | -0.432 | 0.141 | 0.334 |
| 1.47 | -0.001 | -0.361 | 0.120 | 0.612 |
| 2.20 | -0.001 | -0.274 | 0.104 | 0.761 |
| 2.69 | -0.002 | -0.209 | 0.095 | 0.671 |
| 3.18 | -0.002 | -0.147 | 0.086 | 0.450 |
| 3.68 | -0.001 | -0.089 | 0.076 | 0.202 |
| 4.19 | -0.001 | -0.045 | 0.062 | 0.045 |
| 4.71 | 0.000 | -0.018 | 0.050 | 0.003 |

Hop 5 takes the ion from the site of atom 15 in cell [0 0 1] to that of atom 14. At the highest image its neighbours are F at 2.55, F at 2.55, F at 2.96, F at 3.03, Rb at 3.42, Rb at 3.44 Å.

| Path (Å) | x | y | z | Energy (eV) |
| --- | --- | --- | --- | --- |
| 0.00 | 0.005 | 0.004 | 1.041 | 0.223 |
| 0.69 | 0.051 | 0.039 | 1.032 | 0.311 |
| 1.38 | 0.119 | 0.098 | 1.020 | 0.617 |
| 2.07 | 0.182 | 0.173 | 1.010 | 0.986 |
| 2.76 | 0.248 | 0.256 | 1.000 | 1.146 |
| 3.45 | 0.316 | 0.338 | 0.989 | 0.970 |
| 4.14 | 0.381 | 0.409 | 0.978 | 0.606 |
| 4.81 | 0.448 | 0.463 | 0.967 | 0.308 |
| 5.48 | 0.496 | 0.496 | 0.959 | 0.223 |

Hop 6 takes the ion from the site of atom 16 in cell [−1 −1 0] to that of atom 15. At the highest image its neighbours are F at 2.54, F at 2.82, F at 3.06, Rb at 3.25, Rb at 3.27, F at 3.36 Å.

| Path (Å) | x | y | z | Energy (eV) |
| --- | --- | --- | --- | --- |
| 0.00 | -1.009 | -0.508 | 0.169 | 0.226 |
| 1.21 | -0.941 | -0.473 | 0.161 | 0.483 |
| 2.44 | -0.847 | -0.416 | 0.145 | 1.122 |
| 3.68 | -0.717 | -0.331 | 0.117 | 1.642 |
| 4.92 | -0.526 | -0.249 | 0.084 | 2.040 |
| 6.31 | -0.302 | -0.136 | 0.057 | 1.564 |
| 7.71 | -0.051 | -0.032 | 0.049 | 0.641 |
| 9.12 | 0.012 | 0.003 | 0.041 | 0.371 |
| 10.54 | 0.014 | 0.008 | 0.040 | 0.002 |

A hop's forward barrier is its saddle less its start, and its backward one the saddle less its end. The last column is the furthest that any other atom ends from where it began, which is large when the hop rearranges its surroundings.

| Hop | Length (Å) | Start (eV) | Saddle (eV) | End (eV) | Forward (eV) | Back (eV) | Steps | Others move (Å) |
| --- | --- | --- | --- | --- | --- | --- | --- | --- |
| 1 | 3.78 | 0.223 | 0.330 | 0.003 | 0.107 | 0.327 | 35 | 0.42 |
| 2 | 3.88 | 0.003 | 0.883 | 0.000 | 0.880 | 0.883 | 63 | 0.39 |
| 3 | 3.88 | 0.223 | 0.850 | 0.224 | 0.627 | 0.626 | 39 | 0.36 |
| 4 | 3.94 | 0.225 | 0.761 | 0.003 | 0.537 | 0.759 | 66 | 0.39 |
| 5 | 4.15 | 0.223 | 1.146 | 0.223 | 0.923 | 0.923 | 49 | 0.47 |
| 6 | 5.53 | 0.226 | 2.040 | 0.002 | 1.814 | 2.038 | 187 | 0.46 |

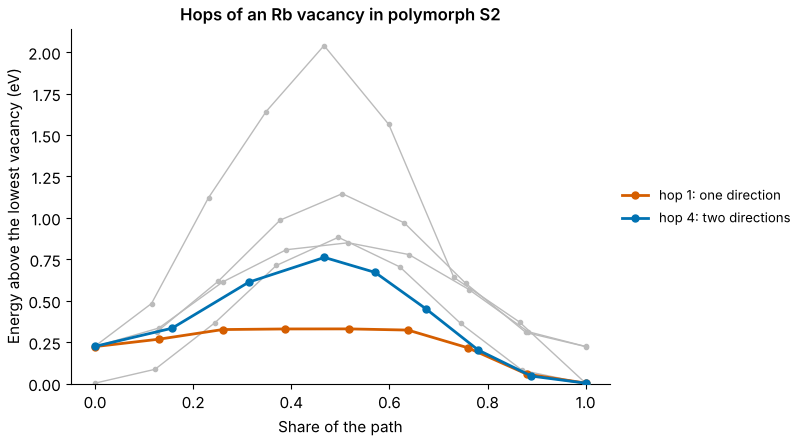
The energy along 6 hops of an Rb vacancy in polymorph S2, with a point for each image of the band. The coloured ones are those that first open a way across the crystal.

The ends also give a vacancy's energy on each kind of site. Where the lowest and highest differ, the vacancy can relax in more than one way.

| Atoms | Lowest end (eV) | Highest end (eV) |
| --- | --- | --- |
| 13 and 16 | 0.000 | 0.003 |
| 14 and 15 | 0.223 | 0.226 |

An easy hop may only rattle a vacancy between two sites. So the hops and their copies under the symmetry were added in order of their saddles, until they joined a site to its own image in another cell. That saddle, measured from the lowest vacancy, is the barrier to crossing the crystal.

| Crosses | Barrier (eV) | Set by hop |
| --- | --- | --- |
| along [1 0 0] | 0.330 | 1 |
| within the (0 0 1) planes | 0.761 | 4 |

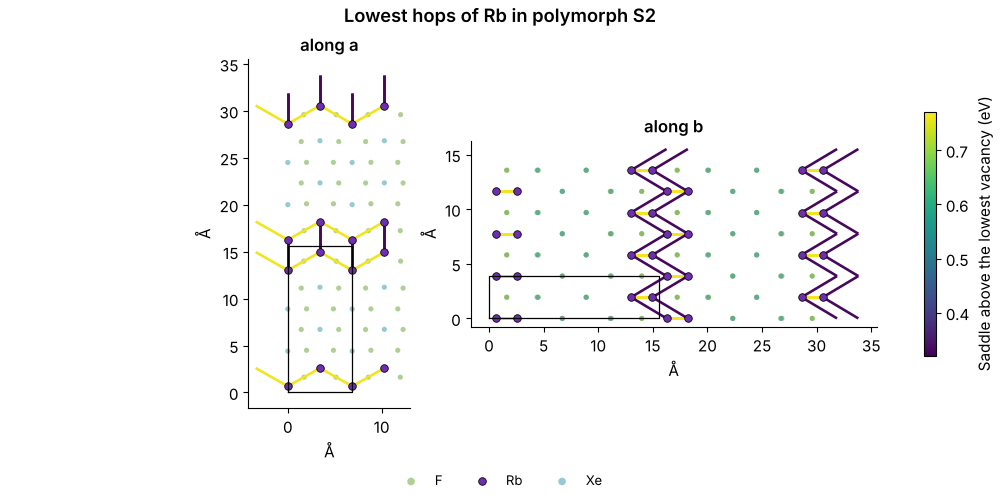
The Rb sites of polymorph S2 (outlined) and the hops between them whose saddles lie at most 0.76 eV above the lowest vacancy, drawn as straight lines and coloured by that height. They cross the crystal within the (0 0 1) planes. The black outline is the smallest cell (a, b, c = 3.88, 6.86, 15.61 Å; α, β, γ = 90°, 90°, 90°), whose axes needn't be the conventional cell's. Hops that overlap in projection may lie at different depths.

A vacancy's strain and charge reach its images, so the limiting hops were found again in 5×3×2 cells (600 sites, 19.4 Å wide). The largest of the changes in a hop's forward barrier, its backward barrier and its saddle's height above the band's lowest point is taken as the error, or 0.01 eV if it's less.

| Hop | The band's energies in the larger box (eV) | Forward and back there (eV) | In the first box (eV) |
| --- | --- | --- | --- |
| 1 | 0.000, 0.051, 0.154, 0.207, 0.217, 0.163, -0.007, -0.189, -0.232 | 0.217, 0.449 | 0.107, 0.327 |
| 4 | 0.000, 0.115, 0.402, 0.606, 0.478, 0.206, -0.042, -0.192, -0.233 | 0.606, 0.840 | 0.537, 0.759 |

An Rb vacancy crosses the crystal along [1 0 0] over 0.33 ± 0.12 eV and within the (0 0 1) planes over 0.76 ± 0.08 eV. The error is the change in the limiting hop's own barrier in a larger box,
  though a way in more directions may need an earlier row's hop too, and share its error. It leaves out any change in that hop's height above the lowest vacancy, and the potential's own error. No chain of the hops tried crosses it in the third direction.

With no vacancies put in, no diffusion of Rb through the framework was resolved in 40 ps at up to 500 K.

## Hops of an Xe vacancy

Taking out one Xe ion leaves a cell of charge -2, by the nominal charges, and that was given to the potential. The box was 3×2×1 cells, with 120 sites and a width of 11.6 Å. All energies are differences at one charge. In Pmmn the cell's 4 Xe sites are of 2 kinds, with 6 distinct hops of up to 6.5 Å. All were calculated. A longer hop, or a way through another element's sites, can be easier, so the barriers below are upper bounds in that respect.

For each hop both ends were relaxed, and a band of seven images between them was relaxed with its highest image climbing to the saddle, until no nudged force was over 0.03 eV/Å. Each band follows, with the moving ion's fractional coordinates. Energies are measured from the lowest point of all the bands, which is the vacancy's lowest form and can lie between two sites. A band can settle on a ridge or fail to converge, so those that failed, and those within 0.25 eV of the highest crossing, were tried twice more from other starts. The lowest is kept.

Hop 2 takes the ion from the site of atom 18 in cell [−1 0 0] to that of atom 18. At the highest image its neighbours are F at 2.10, F at 2.11, F at 2.12, F at 2.12, F at 3.02, F at 3.02 Å.

| Path (Å) | x | y | z | Energy (eV) |
| --- | --- | --- | --- | --- |
| 0.00 | -0.475 | 0.000 | 0.286 | 0.195 |
| 1.76 | -0.452 | 0.015 | 0.287 | 0.285 |
| 3.52 | -0.100 | -0.017 | 0.284 | 0.000 |
| 5.28 | -0.132 | 0.000 | 0.291 | 0.657 |
| 6.56 | -0.099 | 0.013 | 0.287 | 0.105 |
| 7.83 | 0.054 | -0.011 | 0.284 | 0.005 |
| 9.09 | 0.242 | -0.001 | 0.286 | 0.140 |
| 10.35 | 0.451 | 0.012 | 0.287 | 0.248 |
| 11.62 | 0.478 | 0.000 | 0.287 | 0.193 |

A hop's forward barrier is its saddle less its start, and its backward one the saddle less its end. The last column is the furthest that any other atom ends from where it began, which is large when the hop rearranges its surroundings.

| Hop | Length (Å) | Start (eV) | Saddle (eV) | End (eV) | Forward (eV) | Back (eV) | Steps | Others move (Å) |
| --- | --- | --- | --- | --- | --- | --- | --- | --- |
| 1 | 3.88 | did not converge |  |  |  |  |  |  |
| 2 | 3.88 | 0.195 | 0.657 | 0.193 | 0.463 | 0.465 | 173 | 0.38 |
| 3 | 4.49 | did not converge |  |  |  |  |  |  |
| 4 | 4.50 | did not converge |  |  |  |  |  |  |
| 5 | 4.57 | did not converge |  |  |  |  |  |  |
| 6 | 5.93 | did not converge |  |  |  |  |  |  |

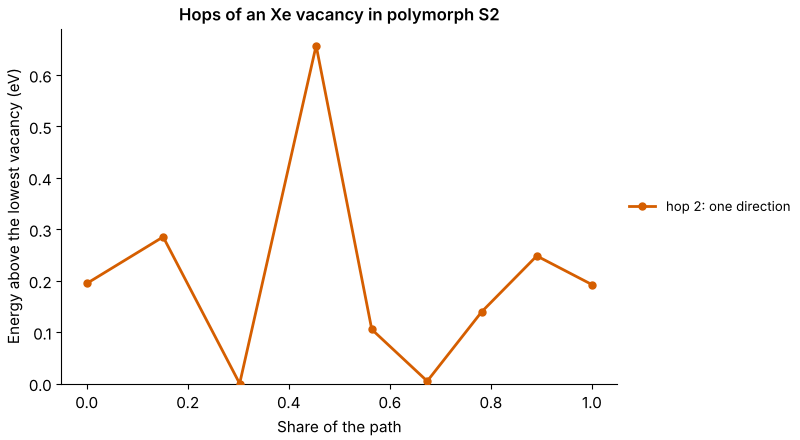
The energy along 1 hop of an Xe vacancy in polymorph S2, with a point for each image of the band.

The ends also give a vacancy's energy on each kind of site. Where the lowest and highest differ, the vacancy can relax in more than one way.

| Atoms | Lowest end (eV) | Highest end (eV) |
| --- | --- | --- |
| 18 and 19 | 0.193 | 0.195 |

An easy hop may only rattle a vacancy between two sites. So the hops and their copies under the symmetry were added in order of their saddles, until they joined a site to its own image in another cell. That saddle, measured from the lowest vacancy, is the barrier to crossing the crystal.

| Crosses | Barrier (eV) | Set by hop |
| --- | --- | --- |
| along [1 0 0] | 0.657 | 2 |

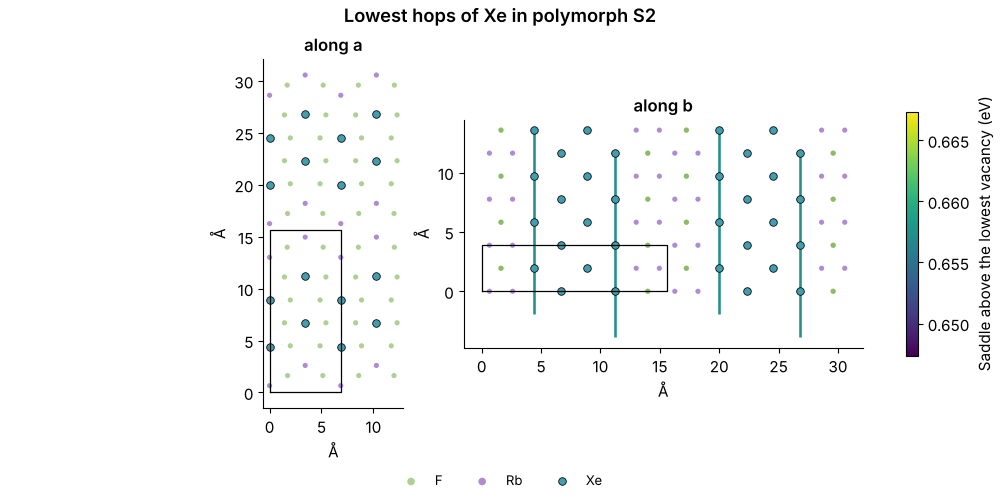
The Xe sites of polymorph S2 (outlined) and the hops between them whose saddles lie at most 0.66 eV above the lowest vacancy, drawn as straight lines and coloured by that height. They cross the crystal along [1 0 0]. The black outline is the smallest cell (a, b, c = 3.88, 6.86, 15.61 Å; α, β, γ = 90°, 90°, 90°), whose axes needn't be the conventional cell's. Hops that overlap in projection may lie at different depths.

A vacancy's strain and charge reach its images, so the limiting hop was found again in 5×3×2 cells (600 sites, 19.4 Å wide). The largest of the changes in a hop's forward barrier, its backward barrier and its saddle's height above the band's lowest point is taken as the error, or 0.01 eV if it's less.

| Hop | The band's energies in the larger box (eV) | Forward and back there (eV) | In the first box (eV) |
| --- | --- | --- | --- |
| 2 | 0.000, 0.072, 0.337, 0.606, -0.150, -0.147, 0.020, 0.139, -0.001 | 0.606, 0.607 | 0.463, 0.465 |

An Xe vacancy crosses the crystal along [1 0 0] over 0.66 ± 0.14 eV. The error is the change in the limiting hop's own barrier in a larger box,
  though a way in more directions may need an earlier row's hop too, and share its error. It leaves out any change in that hop's height above the lowest vacancy, and the potential's own error. The barrier in another direction isn't known, as the bands that would join the sites that way did not converge. Of the 6 bands, 5 did not converge and are left out, so an easier way may exist.

With no vacancies put in, no diffusion of Xe through the framework was resolved in 40 ps at up to 500 K.

## Diffusion of F with vacancies

A perfect crystal this small has no vacancies, so 3 of its 144 F ions were taken out, the first at random and the rest far from it, and the cell was given a charge of +3. That stands for a doped sample whose dopants don't trap the vacancies. Each run had the lattice of the perfect crystal at its temperature, settled for 10 ps and was followed for 120 ps. D is a sixth of the slope of the mean squared displacement, between a tenth and four tenths of the run, with an error from resampling the ions. A hop is a move of over 1.8 Å in 2 ps. A run counts if under a tenth of the other atoms ended over 2 Å from where they began, and either D is over three times its error with ten ions beyond 2 Å, or over twice its error with five beyond 6 Å.

| Time (ps) | 360 K (Å²) | 400 K (Å²) | 430 K (Å²) | 460 K (Å²) | 500 K (Å²) |
| --- | --- | --- | --- | --- | --- |
| 0.1 | 0.194 | 0.215 | 0.235 | 0.245 | 0.278 |
| 0.2 | 0.361 | 0.398 | 0.455 | 0.469 | 0.554 |
| 0.3 | 0.462 | 0.517 | 0.610 | 0.626 | 0.771 |
| 0.6 | 0.541 | 0.619 | 0.786 | 0.797 | 1.141 |
| 1.1 | 0.553 | 0.634 | 0.820 | 0.836 | 1.360 |
| 2.0 | 0.514 | 0.614 | 0.807 | 0.840 | 1.509 |
| 3.6 | 0.545 | 0.644 | 0.834 | 0.892 | 1.683 |
| 6.6 | 0.548 | 0.662 | 0.888 | 0.953 | 1.918 |
| 12.0 | 0.566 | 0.721 | 0.942 | 1.042 | 2.165 |
| 18.0 | 0.596 | 0.709 | 0.993 | 1.052 | 2.381 |
| 24.0 | 0.596 | 0.773 | 1.058 | 1.126 | 2.638 |
| 30.0 | 0.620 | 0.777 | 1.122 | 1.270 | 2.890 |
| 36.0 | 0.652 | 0.826 | 1.111 | 1.307 | 2.996 |
| 42.0 | 0.637 | 0.869 | 1.189 | 1.389 | 3.181 |
| 48.0 | 0.673 | 0.908 | 1.163 | 1.481 | 3.166 |

The Nernst–Einstein conductivity is σ = n q² D / kT, which takes the ions to move independently. The second conductivity uses the displacement of all the ions together over 5 ps, which includes their correlations but is noisier, and counts hops that are later undone. Where under two ions went beyond 6 Å, the motion may be only local, and both are upper limits.

| T (K) | Hops | Ions beyond 2 Å | Beyond 6 Å | Other atoms moved (%) | D (cm²/s) | Principal values of D (cm²/s) | σ, independent (S/cm) | σ, together (S/cm) |
| --- | --- | --- | --- | --- | --- | --- | --- | --- |
| 360 | 16 | 2 | 0 | 0 | not resolved |  |  |  |
| 400 | 21 | 6 | 0 | 0 | not resolved |  |  |  |
| 430 | 51 | 8 | 0 | 0 | not resolved |  |  |  |
| 460 | 73 | 12 | 0 | 0 | at most 2.16e-7 ± 5.81e-8 | 3.34e-7, 2.02e-7, 1.10e-7 | 2.21e-2 | 1.48e-1 ± 2.61e-2 |
| 500 | 414 | 44 | 0 | 0 | at most 4.92e-7 ± 9.26e-8 | 1.23e-6, 2.13e-7, 3.15e-8 | 4.57e-2 | 2.96e-1 ± 5.89e-2 |

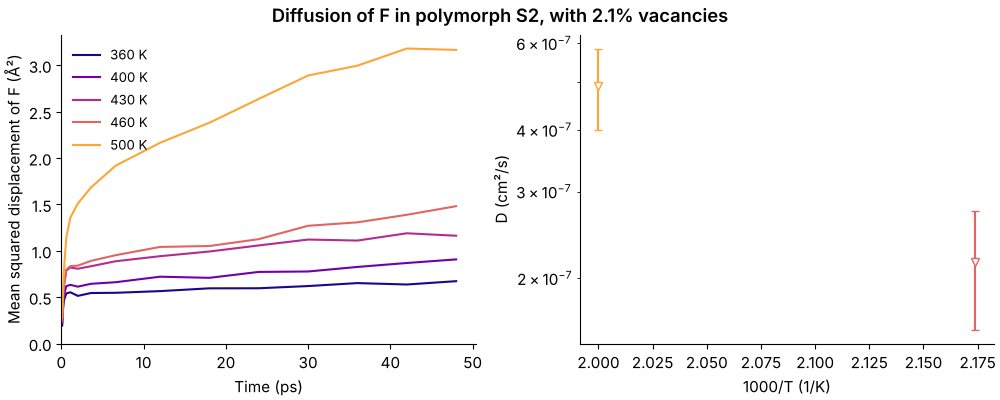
The mean squared displacement of F in polymorph S2 with 2.1% of its sites empty, and its diffusion coefficient against inverse temperature in the runs with a resolved D and an intact framework. Open triangles are upper limits, from runs in which under two ions went 6 Å, and no line is fitted to them.

At 500 K the slope is 0.02954 Å²/ps, so D = 0.02954/6 Å²/ps = 4.92 × 10⁻⁷ cm²/s. There n = 141/5654 Å³ = 2.49 × 10²² cm⁻³, q = e and kT = 0.0431 eV. So σ = 2.49 × 10²² × 1.602 × 10⁻¹⁹ × 4.92 × 10⁻⁷ / 0.0431 = 4.57 × 10⁻² S/cm.

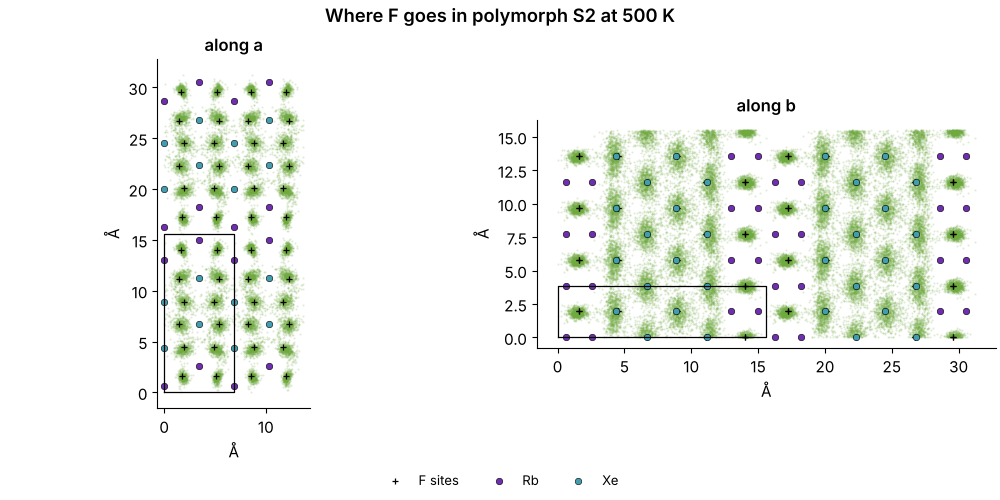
The positions that F took in polymorph S2 at 500 K (small dots), from 40 frames folded into one cell and repeated. Crosses are its sites at rest, and circles the other atoms.

With 3 vacancies on 144 F sites (2.1%), F has a D of at most 4.9 × 10⁻⁷ cm²/s at 500 K, which by Nernst and Einstein is a conductivity of at most 4.6 × 10⁻² S/cm. Under three of the runs that count showed ions travelling beyond 6 Å, which is too few for an activation energy. In no run that counts did two ions go beyond 6 Å, so transport over long distances wasn't shown, and the conductivity may be only an upper limit. The number of vacancies was chosen and not calculated, and an undoped crystal would usually have far fewer and conduct less.


